# The electronic properties of each polymorph of Mg5Sn4O2F14

The nominal charges in Mg5Sn4O2F14 are Mg +2, Sn +2, O -2 and F -1. A search with a learned interatomic potential found its low states, of which a few were chosen to stand for the rest. The states were relaxed in DFT (VASP 6.6.1, r²SCAN+rVV10, PAW, a cutoff of 600 eV, no spin-orbit coupling and no U), keeping their symmetry. They were picked by the potential's energies, as the lowest states of the close polymorphs and of some unlike ones, with samples of the orderings, so some low states are left out. The relaxations used a coarser k-mesh than the final energies and bands. A structure is given by its space group, its conventional cell in Å and degrees, and one atom of each site, with its Wyckoff position and fractional coordinates. Wave vectors and meshes refer to the primitive cell that was calculated, which isn't always the one printed. An atom's neighbours are those within 1.2 times the distance of its nearest, with each distance scaled by the two atoms' covalent radii, and any within the sum of those radii.

The states, with their space group (at a looser tolerance than in the listed structures), their energy in meV per atom above the lowest in DFT and in the learned potential, their volume in Å³/atom, and their r²SCAN+rVV10 gap in eV:
F1-1 (one ordering of polymorph F1), P1: 0.0, 0.0, 13.69, 2.41 (4.20 in the hybrid)
F1-4 (an ordering of polymorph F1), P1: +2.1, +4.3, 13.70, 2.65 (4.48 in the hybrid)
S29 (an ordered state), P21: +6.1, +7.9, 13.59, 3.13 (5.06 in the hybrid)
S58 (an ordered state), P1: +6.9, +10.9, 13.62, 3.08 (4.94 in the hybrid)
F2-1 (one ordering of polymorph F2), Pc: +7.3, +10.0, 13.47, 2.58 (4.36 in the hybrid)
S508 (an ordered state), P1: +33.9, +27.6, 14.72, 2.95 (4.83 in the hybrid)
S768 (an ordered state), P1: +38.0, +34.0, 16.30, 3.01 (4.98 in the hybrid)
F1-SQS (a special quasirandom structure of polymorph F1), P1: +69.8, +80.3, 13.47, 2.33 (4.17 in the hybrid)
The hybrid's share of exact exchange is 1/ε∞. For S29, S508, S768, F1-4, F2-1 and S58 it was taken from another low structure's ε∞. Any other ordering takes its framework's.

The polymorphs in DFT, with the static energy of the lowest state calculated for each, in meV per atom above the lowest of all and then against the competing mixture:
F1: 0.0, +67.6
S29: +6.1, +73.7
S58: +6.9, +74.5
F2: +7.3, +74.9
S508: +33.9, +101.5
S768: +38.0, +105.6
Of the potential's leading polymorphs, S79 and S93 have no DFT result.
In static DFT Mg5Sn4O2F14 lies 67.6 meV/atom above MgF2, SnF2, SnO2 and Sn, which are DFT's lowest mixture of the solids that the potential put in a mixture at any temperature. With the potential's free energies shifted by DFT, the lowest polymorph with DFT and its free energy above the products in meV per atom are F1 at +64.2 at 100 K, F1 at +63.0 at 300 K, F1 at +62.6 at 450 K, F1 at +62.0 at 600 K and F1 at +60.5 at 900 K. On that basis, at 100 K Mg5Sn4O2F14 is unstable, and would split into MgF2, Sn, SnF2 and SnO2; at 300, 450, 600 and 900 K it is unstable, and would split into MgF2 and Sn2OF2.

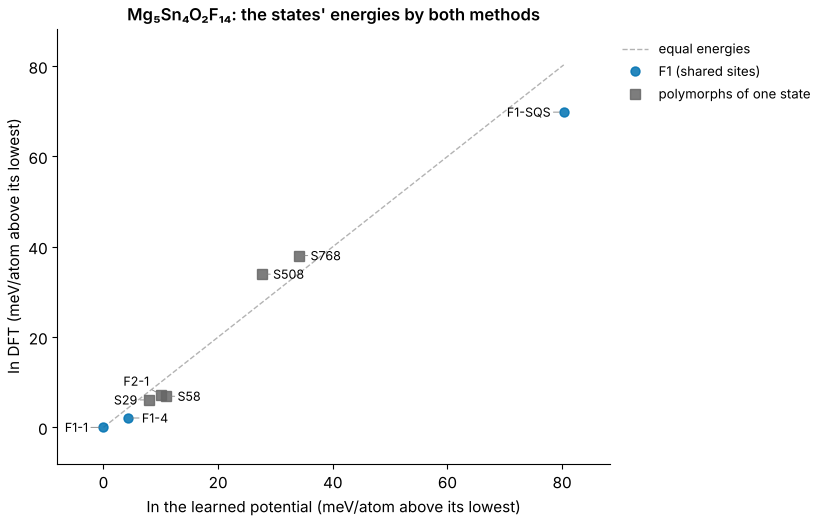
The static energies of the 8 states relaxed in r²SCAN+rVV10 against the learned potential's, by polymorph. Both put F1-1 lowest. After a common shift the two differ by 4.8 meV/atom, as a root mean square.

## Each polymorph's properties

Each polymorph has its own properties, averaged over its own orderings and no others. An ordering's share is the potential's, for all the orderings that it stands for, times the Boltzmann factor of what DFT changes in the energy of its cell. Where one ordering's DFT energy is rough, its polymorph keeps the potential's shares, and DFT moves no weight. An error of 1 meV per atom in a large cell is several kT, so DFT's shares can fall on one ordering by chance, and the average under the potential's own shares follows in brackets. The spread is that over the orderings. The polymorphs' properties are for static structures, with no thermal expansion and no shift of the gap by vibrations.

Polymorph F1 at 100 K: F1-1 100%. That is 1.0 effective orderings, and DFT moved 0.1% of the weight.
volume: 13.69 Å³/atom, spread 0.00 (13.69)
r²SCAN+rVV10 gap: 2.415 eV, spread 0.007 (2.415)
r²SCAN+rVV10 direct gap: 2.417 eV, spread 0.007 (2.417)
gap in the hybrid: 4.205 eV, spread 0.009 (4.205)
mean inverse hole mass: 0.82 per electron mass, spread 0.01 (0.82)
mean inverse electron mass: 0.16 per electron mass, spread 0.01 (0.16)
framework's ε∞: 3.06

Polymorph F1 at 200 K: F1-1 96%, F1-4 3.8%. That is 1.1 effective orderings, and DFT moved 3.8% of the weight.
volume: 13.69 Å³/atom, spread 0.00 (13.69)
r²SCAN+rVV10 gap: 2.424 eV, spread 0.044 (2.415)
r²SCAN+rVV10 direct gap: 2.426 eV, spread 0.043 (2.417)
gap in the hybrid: 4.215 eV, spread 0.053 (4.205)
mean inverse hole mass: 0.81 per electron mass, spread 0.03 (0.82)
mean inverse electron mass: 0.17 per electron mass, spread 0.06 (0.16)
framework's ε∞: 3.06

Polymorph F1 at 300 K: F1-1 87%, F1-4 13%. That is 1.3 effective orderings, and DFT moved 13% of the weight.
volume: 13.69 Å³/atom, spread 0.00 (13.69)
r²SCAN+rVV10 gap: 2.444 eV, spread 0.077 (2.415)
r²SCAN+rVV10 direct gap: 2.446 eV, spread 0.076 (2.418)
gap in the hybrid: 4.240 eV, spread 0.092 (4.205)
mean inverse hole mass: 0.80 per electron mass, spread 0.06 (0.82)
mean inverse electron mass: 0.20 per electron mass, spread 0.10 (0.16)
framework's ε∞: 3.06, over 87% of the weight

Polymorph F1 at 450 K: F1-1 73%, F1-4 27%. That is 1.7 effective orderings, and DFT moved 25% of the weight.
volume: 13.69 Å³/atom, spread 0.01 (13.69)
r²SCAN+rVV10 gap: 2.478 eV, spread 0.103 (2.420)
r²SCAN+rVV10 direct gap: 2.480 eV, spread 0.102 (2.422)
gap in the hybrid: 4.281 eV, spread 0.123 (4.211)
mean inverse hole mass: 0.77 per electron mass, spread 0.08 (0.81)
mean inverse electron mass: 0.24 per electron mass, spread 0.14 (0.16)
framework's ε∞: 3.06, over 73% of the weight

Polymorph F1 at 600 K: F1-1 61%, F1-4 39%. That is 1.9 effective orderings, and DFT moved 32% of the weight.
volume: 13.69 Å³/atom, spread 0.01 (13.69)
r²SCAN+rVV10 gap: 2.504 eV, spread 0.112 (2.431)
r²SCAN+rVV10 direct gap: 2.505 eV, spread 0.111 (2.433)
gap in the hybrid: 4.312 eV, spread 0.135 (4.224)
mean inverse hole mass: 0.75 per electron mass, spread 0.09 (0.81)
mean inverse electron mass: 0.28 per electron mass, spread 0.15 (0.18)
framework's ε∞: 3.06, over 61% of the weight

Polymorph F1 at 750 K: F1-1 53%, F1-4 47%. That is 2.0 effective orderings, and DFT moved 33% of the weight.
volume: 13.69 Å³/atom, spread 0.01 (13.69)
r²SCAN+rVV10 gap: 2.523 eV, spread 0.115 (2.446)
r²SCAN+rVV10 direct gap: 2.524 eV, spread 0.114 (2.449)
gap in the hybrid: 4.335 eV, spread 0.138 (4.243)
mean inverse hole mass: 0.73 per electron mass, spread 0.09 (0.79)
mean inverse electron mass: 0.30 per electron mass, spread 0.16 (0.20)
framework's ε∞: 3.06, over 53% of the weight

Polymorph F1 at 900 K: F1-4 54%, F1-1 46%. That is 2.0 effective orderings, and DFT moved 32% of the weight.
volume: 13.69 Å³/atom, spread 0.01 (13.69)
r²SCAN+rVV10 gap: 2.538 eV, spread 0.115 (2.465)
r²SCAN+rVV10 direct gap: 2.539 eV, spread 0.114 (2.466)
gap in the hybrid: 4.353 eV, spread 0.138 (4.265)
mean inverse hole mass: 0.72 per electron mass, spread 0.09 (0.78)
mean inverse electron mass: 0.32 per electron mass, spread 0.16 (0.22)
framework's ε∞: 3.06, over 46% of the weight

Polymorph F1 at 1050 K: F1-4 59%, F1-1 41%. That is 1.9 effective orderings, and DFT moved 29% of the weight.
volume: 13.69 Å³/atom, spread 0.01 (13.69)
r²SCAN+rVV10 gap: 2.551 eV, spread 0.113 (2.484)
r²SCAN+rVV10 direct gap: 2.552 eV, spread 0.112 (2.486)
gap in the hybrid: 4.369 eV, spread 0.136 (4.288)
mean inverse hole mass: 0.71 per electron mass, spread 0.09 (0.77)
mean inverse electron mass: 0.34 per electron mass, spread 0.15 (0.25)
framework's ε∞: 3.06, over 41% of the weight

Polymorph F1 at 1200 K: F1-4 65%, F1-1 35%. That is 1.8 effective orderings, and DFT moved 26% of the weight.
volume: 13.70 Å³/atom, spread 0.01 (13.69)
r²SCAN+rVV10 gap: 2.564 eV, spread 0.110 (2.503)
r²SCAN+rVV10 direct gap: 2.565 eV, spread 0.109 (2.505)
gap in the hybrid: 4.384 eV, spread 0.132 (4.311)
mean inverse hole mass: 0.70 per electron mass, spread 0.09 (0.75)
mean inverse electron mass: 0.36 per electron mass, spread 0.15 (0.28)
framework's ε∞: 3.06, over 35% of the weight

Polymorph F1 at 1500 K: F1-4 74%, F1-1 26%. That is 1.6 effective orderings, and DFT moved 19% of the weight.
volume: 13.70 Å³/atom, spread 0.01 (13.69)
r²SCAN+rVV10 gap: 2.586 eV, spread 0.100 (2.542)
r²SCAN+rVV10 direct gap: 2.587 eV, spread 0.099 (2.543)
gap in the hybrid: 4.411 eV, spread 0.121 (4.358)
mean inverse hole mass: 0.69 per electron mass, spread 0.08 (0.72)
mean inverse electron mass: 0.39 per electron mass, spread 0.14 (0.33)
framework's ε∞: 3.06, over 26% of the weight

Polymorph F1 at 1800 K: F1-4 82%, F1-1 18%. That is 1.4 effective orderings, and DFT moved 13% of the weight.
volume: 13.70 Å³/atom, spread 0.00 (13.70)
r²SCAN+rVV10 gap: 2.605 eV, spread 0.088 (2.575)
r²SCAN+rVV10 direct gap: 2.605 eV, spread 0.087 (2.576)
gap in the hybrid: 4.433 eV, spread 0.105 (4.397)
mean inverse hole mass: 0.67 per electron mass, spread 0.07 (0.69)
mean inverse electron mass: 0.41 per electron mass, spread 0.12 (0.37)
framework's ε∞: 3.06, over 18% of the weight

Polymorph S29, which is taken as one ordered structure:
volume: 13.59 Å³/atom
r²SCAN+rVV10 gap: 3.135 eV
r²SCAN+rVV10 direct gap: 3.142 eV
gap in the hybrid: 5.062 eV
mean inverse hole mass: 0.59 per electron mass
mean inverse electron mass: 0.73 per electron mass

Polymorph S58, from its one ordering with a weight in DFT, S58:
volume: 13.62 Å³/atom
r²SCAN+rVV10 gap: 3.075 eV
r²SCAN+rVV10 direct gap: 3.078 eV
gap in the hybrid: 4.945 eV
mean inverse hole mass: 0.50 per electron mass
mean inverse electron mass: 0.66 per electron mass

Polymorph F2, from its one ordering with a weight in DFT, F2-1:
volume: 13.47 Å³/atom
r²SCAN+rVV10 gap: 2.585 eV
r²SCAN+rVV10 direct gap: 2.585 eV
gap in the hybrid: 4.356 eV
mean inverse hole mass: 0.81 per electron mass
mean inverse electron mass: 0.69 per electron mass

Polymorph S508, which is taken as one ordered structure:
volume: 14.72 Å³/atom
r²SCAN+rVV10 gap: 2.953 eV
r²SCAN+rVV10 direct gap: 3.027 eV
gap in the hybrid: 4.833 eV
mean inverse hole mass: 0.36 per electron mass
mean inverse electron mass: 0.14 per electron mass

Polymorph S768, which is taken as one ordered structure:
volume: 16.30 Å³/atom
r²SCAN+rVV10 gap: 3.007 eV
r²SCAN+rVV10 direct gap: 3.209 eV
gap in the hybrid: 4.980 eV
mean inverse hole mass: 0.48 per electron mass
mean inverse electron mass: 0.60 per electron mass

The average r²SCAN+rVV10 gap of polymorph F1 at 300 K, as each ordering's share times its value:
F1-1: 0.8721 × 2.415 = 2.1059
F1-4: 0.1279 × 2.645 = 0.3383
The sum is 2.4443 over shares of 1.0000, which gives 2.444 eV.

The average r²SCAN+rVV10 gap of polymorph F1 at 900 K, as each ordering's share times its value:
F1-4: 0.5355 × 2.645 = 1.4165
F1-1: 0.4645 × 2.415 = 1.1217
The sum is 2.5381 over shares of 1.0000, which gives 2.538 eV.

The mean density of states of polymorph F1 at 300 K, per eV and atom, every 0.2 eV from -8 eV, with each ordering's valence top or Fermi level at 0:
0.23 0.28 0.40 0.54 0.54 0.63 0.56 0.62 0.66 0.64 0.77 0.98 1.08 1.22 1.26 1.27 1.23 1.39 1.17 0.93 0.71 0.49 0.28 0.31 0.21 0.19 0.18 0.13 0.08 0.09 0.16 0.16 0.10 0.10 0.18 0.24 0.13 0.18 0.17 0.05 0.04 0.00 0.00 0.00 0.00 0.00 0.00 0.00 0.00 0.00 0.00 0.00 0.04 0.06 0.04 0.02 0.09 0.16 0.21 0.16 0.15 0.16 0.21 0.19 0.22 0.22 0.25 0.24 0.20 0.22 0.19 0.23 0.22 0.16 0.21 0.23 0.25 0.23 0.23 0.19 0.17 0.22 0.24 0.26 0.29 0.20 0.21 0.30 0.32 0.30 0.31 0.34 0.35 0.36 0.35 0.34 0.34 0.35 0.30

The mean density of states of polymorph F1 at 900 K, per eV and atom, every 0.2 eV from -8 eV, with each ordering's valence top or Fermi level at 0:
0.23 0.24 0.33 0.43 0.48 0.55 0.56 0.58 0.65 0.69 0.78 0.91 1.01 1.13 1.21 1.29 1.26 1.35 1.25 1.09 0.84 0.62 0.38 0.21 0.14 0.16 0.22 0.24 0.13 0.09 0.13 0.16 0.12 0.12 0.17 0.16 0.14 0.20 0.17 0.07 0.05 0.00 0.00 0.00 0.00 0.00 0.00 0.00 0.00 0.00 0.00 0.00 0.02 0.05 0.06 0.08 0.08 0.11 0.19 0.17 0.15 0.17 0.20 0.18 0.20 0.23 0.23 0.23 0.18 0.22 0.18 0.23 0.22 0.19 0.21 0.21 0.23 0.23 0.23 0.19 0.16 0.22 0.20 0.26 0.28 0.20 0.23 0.27 0.30 0.31 0.29 0.33 0.35 0.35 0.36 0.36 0.36 0.37 0.33

The mean density of states of polymorph F2 at 300 K, per eV and atom, every 0.2 eV from -8 eV, with each ordering's valence top or Fermi level at 0:
0.22 0.25 0.22 0.23 0.51 0.54 0.57 0.75 0.78 0.69 0.83 0.74 0.94 1.04 1.23 1.21 1.32 1.42 1.39 1.23 1.14 0.55 0.31 0.24 0.33 0.14 0.06 0.03 0.04 0.08 0.16 0.13 0.13 0.20 0.24 0.20 0.12 0.14 0.10 0.05 0.02 0.00 0.00 0.00 0.00 0.00 0.00 0.00 0.00 0.00 0.00 0.00 0.00 0.06 0.15 0.10 0.08 0.05 0.12 0.14 0.11 0.19 0.25 0.28 0.20 0.23 0.25 0.29 0.25 0.27 0.23 0.14 0.20 0.17 0.09 0.19 0.19 0.23 0.18 0.24 0.17 0.24 0.25 0.29 0.32 0.17 0.19 0.28 0.30 0.31 0.35 0.38 0.33 0.35 0.35 0.31 0.31 0.33 0.28

The mean density of states of polymorph F2 at 900 K, per eV and atom, every 0.2 eV from -8 eV, with each ordering's valence top or Fermi level at 0:
0.22 0.25 0.22 0.23 0.51 0.54 0.57 0.75 0.78 0.69 0.83 0.74 0.94 1.04 1.23 1.21 1.32 1.42 1.39 1.23 1.14 0.55 0.31 0.24 0.33 0.14 0.06 0.03 0.04 0.08 0.16 0.13 0.13 0.20 0.24 0.20 0.12 0.14 0.10 0.05 0.02 0.00 0.00 0.00 0.00 0.00 0.00 0.00 0.00 0.00 0.00 0.00 0.00 0.06 0.15 0.10 0.08 0.05 0.12 0.14 0.11 0.19 0.25 0.28 0.20 0.23 0.25 0.29 0.25 0.27 0.23 0.14 0.20 0.17 0.09 0.19 0.19 0.23 0.18 0.24 0.17 0.24 0.25 0.29 0.32 0.17 0.19 0.28 0.30 0.31 0.35 0.38 0.33 0.35 0.35 0.31 0.31 0.33 0.28

The mean density of states of polymorph S58 at 300 K, per eV and atom, every 0.2 eV from -8 eV, with each ordering's valence top or Fermi level at 0:
0.07 0.24 0.31 0.24 0.34 0.31 0.10 0.00 0.07 0.38 0.68 0.77 0.86 1.01 0.89 0.79 0.92 1.09 1.18 1.21 1.08 1.14 1.16 1.21 1.17 1.19 0.60 0.14 0.03 0.05 0.13 0.10 0.04 0.11 0.23 0.23 0.26 0.18 0.07 0.16 0.06 0.00 0.00 0.00 0.00 0.00 0.00 0.00 0.00 0.00 0.00 0.00 0.00 0.00 0.00 0.02 0.10 0.26 0.18 0.19 0.07 0.02 0.06 0.21 0.11 0.15 0.22 0.33 0.25 0.23 0.25 0.25 0.30 0.20 0.23 0.26 0.22 0.12 0.11 0.06 0.16 0.21 0.14 0.17 0.25 0.16 0.23 0.20 0.28 0.24 0.29 0.31 0.29 0.35 0.29 0.28 0.35 0.32 0.41 0.36 0.30 0.23 0.29 0.33

The mean density of states of polymorph S58 at 900 K, per eV and atom, every 0.2 eV from -8 eV, with each ordering's valence top or Fermi level at 0:
0.07 0.24 0.31 0.24 0.34 0.31 0.10 0.00 0.07 0.38 0.68 0.77 0.86 1.01 0.89 0.79 0.92 1.09 1.18 1.21 1.08 1.14 1.16 1.21 1.17 1.19 0.60 0.14 0.03 0.05 0.13 0.10 0.04 0.11 0.23 0.23 0.26 0.18 0.07 0.16 0.06 0.00 0.00 0.00 0.00 0.00 0.00 0.00 0.00 0.00 0.00 0.00 0.00 0.00 0.00 0.02 0.10 0.26 0.18 0.19 0.07 0.02 0.06 0.21 0.11 0.15 0.22 0.33 0.25 0.23 0.25 0.25 0.30 0.20 0.23 0.26 0.22 0.12 0.11 0.06 0.16 0.21 0.14 0.17 0.25 0.16 0.23 0.20 0.28 0.24 0.29 0.31 0.29 0.35 0.29 0.28 0.35 0.32 0.41 0.36 0.30 0.23 0.29 0.33

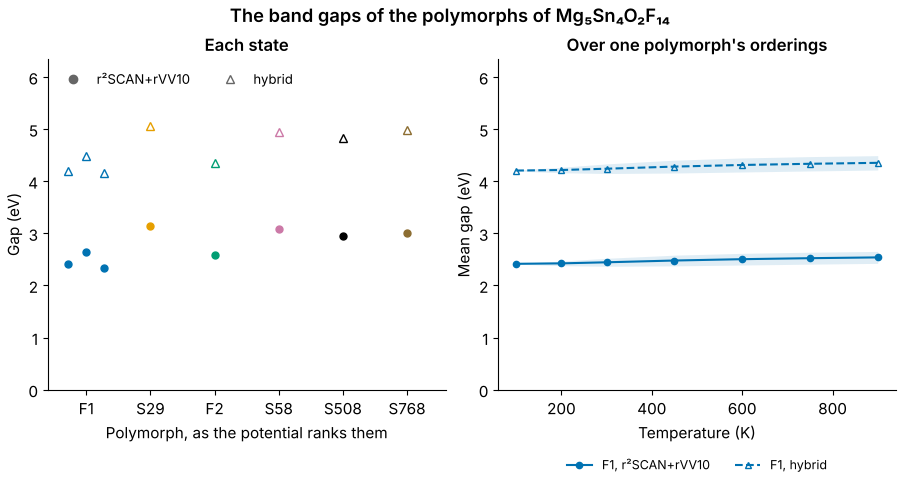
Left, the gaps of each polymorph's states that have DFT, with the hybrid's as triangles; in r²SCAN+rVV10 F1 has 2.33 to 2.65 eV, counting the cell that began quasirandom. Right, each polymorph with shared sites averaged over its own static orderings alone, with their spread shaded. In r²SCAN+rVV10 F1 has 2.44 eV at 300 K and 2.54 at 900 K.

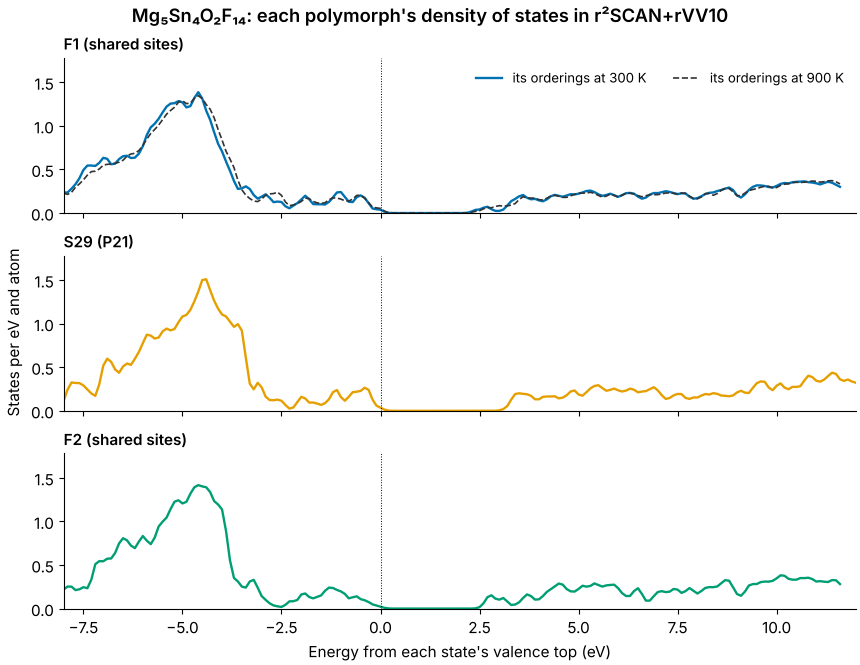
The density of states of F1, S29 and F2, the lowest 3 polymorphs in the potential at 300 K that have DFT. F1 is averaged over its own static orderings, as weighted at 300 and 900 K. Each state's valence top is put at 0, and each is smeared by 0.1 eV.
